# Growing a film: the amorphous limit and substrates: KGdAl8O14, polymorph F1

The nominal charges in KGdAl8O14 are K +1, Gd +3, Al +3 and O -2.

Five copies of S1, of 96 atoms each, were melted in the learned potential at 4000 K, which is superheated and no melting point, and held there for 8 ps. Each liquid was relaxed as it stood, and also cooled from 3000 to 800 K at 68.8 K/ps and then relaxed.

To melt it, the crystal was expanded and heated in steps. The slowest element's mean square displacement in each step, as the median of the five, and then in each held liquid over its second half:
```
1200 K  0.70 Å²
1600 K  0.45 Å²
2000 K  0.59 Å²
2500 K  1.09 Å²
3200 K  2.11 Å²
4000 K  5.71 Å²
in the liquids: 8.0 16.7 6.6 15.3 18.2 Å²
```

Energies in meV/atom at 0 K. Strongest Bragg peak (S1 has 0.97; above 0.5 not counted as a glass). Share of the nominal anions bonded to another one.
```
melt  quench   E - E(S1)  V/V(S1)  Bragg peak  paired anions
   1  at once     +174.4     1.14        0.18           0.00
   2  at once     +181.2     1.10        0.17           0.00
   3  at once     +214.4     1.13        0.15           0.00
   4  at once     +179.2     1.10        0.43           0.00
   5  at once     +211.6     1.14        0.20           0.00
   1  cooled      +112.4     1.12        0.20           0.00
   2  cooled      +113.9     1.16        0.22           0.00
   3  cooled      +116.4     1.17        0.25           0.00
   4  cooled      +126.1     1.11        0.21           0.00
   5  cooled      +106.2     1.08        0.24           0.00
at once: 5 glasses, lowest +174.4, mean +192.2, standard deviation 19.2
cooled: 5 glasses, lowest +106.2, mean +115.0, standard deviation 7.3
```

The samples are small and were cooled in picoseconds, so a real amorphous film would lie lower, and the limit is an upper bound. The standard deviation is between melts, and leaves out the error of the potential. Only lattices were compared, with nothing calculated of the interface or of reactions at it. Matches in large cells often arise by chance. The potential's own check rates its energies of these glasses as unusually uncertain.

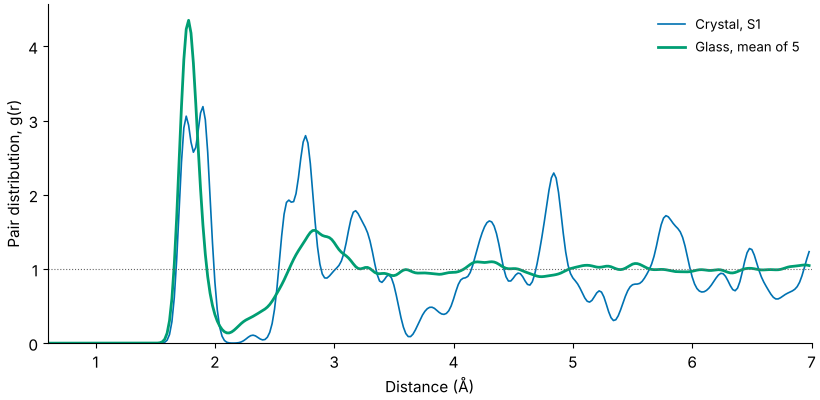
The pair distribution of all atoms in S1 and in the cooled glasses, broadened by 0.05 Å.

Each close polymorph's matches follow. Planes are indexed in the conventional cell on the first line, and a positive strain stretches the film.

```
F1: P2_1/m, a b c 4.847 12.953 8.390, angles 90.0 90.1 90.0, from DFT, at this ordering's positions with shared sites taken as one
substrate  face        film plane  cells, film:substrate  area (Å²)  film's strains (%)
Pt         (1 1 1)     (0 1 0)                       1:6       40.1  -0.60 -0.78
Al2O3      (0 0 0 1)   (0 1 0)                       1:2       39.1  -1.89 -2.06
ZnO        (0 0 0 1)   (0 1 0)                       2:9       81.4  +0.11 -0.07
KTaO3      (1 1 1)     (0 1 0)                       2:3       82.4  +0.74 +0.56
SrTiO3     (1 1 1)     (0 1 0)                       2:3       78.9  -1.40 -1.58
MgAl2O4    (1 1 1)     (0 1 0)                       2:3       84.5  +2.01 +1.83
substrates that match: 8 of 29, the first 6 shown
```

```
S8: P-6, a b c 4.847 4.847 25.937, angles 90.0 90.0 120.0, from DFT
substrate  face        film plane  cells, film:substrate  area (Å²)  film's strains (%)
Pt         (1 1 1)     (0 0 1)                       1:3       20.0  -0.73 -0.73
Al2O3      (0 0 0 1)   (0 0 1)                       1:1       19.5  -2.01 -2.01
substrates that match: 2 of 29
```

```
F2: C2, a b c 26.442 8.387 4.837, angles 90.0 100.4 90.0, from DFT, at this ordering's positions with shared sites taken as one
substrate  face        film plane  cells, film:substrate  area (Å²)  film's strains (%)
Pt         (1 1 1)     (1 0 0)                       1:6       40.1  -0.52 -0.63
Al2O3      (0 0 0 1)   (1 0 0)                       1:2       39.1  -1.80 -1.91
ZnO        (0 0 0 1)   (1 0 0)                       2:9       81.4  +0.20 +0.09
KTaO3      (1 1 1)     (1 0 0)                       2:3       82.4  +0.83 +0.72
SrTiO3     (1 1 1)     (1 0 0)                       2:3       78.9  -1.32 -1.43
MgAl2O4    (1 1 1)     (1 0 0)                       2:3       84.5  +2.10 +1.99
substrates that match: 6 of 29
```

```
S13: P-1, a b c 5.660 9.331 10.352, angles 84.3 80.5 84.9, from DFT
substrate  face        film plane  cells, film:substrate  area (Å²)  film's strains (%)
ZnO        (0 0 0 1)   (0 1 -1)                      1:9       81.4  +1.48 -1.51
KTaO3      (1 1 1)     (0 1 -1)                      1:3       82.4  +2.12 -0.88
Ge         (0 0 1)     (0 1 -1)                      1:5       79.9  +0.39 -2.19
Pt         (1 1 1)     (0 1 -1)                     1:12       80.2  +0.75 -2.21
GaAs       (0 0 1)     (0 1 -1)                      1:5       79.8  +0.30 -2.27
LiF        (0 0 1)     (0 1 -1)                     1:10       79.1  -0.14 -2.71
substrates that match: 11 of 29, the first 6 shown
```

```
F3: Cm, a b c 9.803 26.114 4.834, angles 90.0 119.7 90.0, from DFT, at this ordering's positions with shared sites taken as one
substrate  face        film plane  cells, film:substrate  area (Å²)  film's strains (%)
Pt         (1 1 1)     (0 1 0)                       1:6       40.1  -0.45 -2.11
KTaO3      (1 1 1)     (0 1 0)                       2:3       82.4  +0.90 -0.78
ZnO        (0 0 0 1)   (0 1 0)                       2:9       81.4  +0.27 -1.40
MgAl2O4    (1 1 1)     (0 1 0)                       2:3       84.5  +2.17 +0.47
SrTiO3     (1 1 1)     (0 1 0)                       2:3       78.9  -1.25 -2.90
BaF2       (0 0 1)     (1 1 -1)                      1:6      114.1  +2.44 -1.50
substrates that match: 6 of 29
```

```
S7: C2, a b c 12.923 9.007 5.515, angles 90.0 107.3 90.0, from DFT
substrate  face        film plane  cells, film:substrate  area (Å²)  film's strains (%)
CdTe       (1 1 0)     (0 0 1)                       1:2       60.2  +2.43 +0.96
LaAlO3     (0 0 0 1)   (1 0 0)                       1:2       49.6  +2.91 -2.97
Pt         (1 1 1)     (0 1 0)                      1:10       66.8  +1.17 -2.94
AlN        (0 0 0 1)   (1 1 0)                      2:10       83.3  +1.82 -2.90
MgF2       (1 1 0)     (0 0 1)                       2:6      118.1  +0.92 +0.57
TiO2       (1 1 0)     (0 0 1)                       2:6      114.8  +0.30 -1.70
substrates that match: 9 of 29, the first 6 shown
```

```
S34: C2/m, a b c 5.312 9.125 12.325, angles 90.0 100.1 90.0, from DFT
substrate  face        film plane  cells, film:substrate  area (Å²)  film's strains (%)
SiC        (0 0 0 1)   (0 0 1)                       1:3       24.5  +1.07 +0.23
LaAlO3     (0 0 0 1)   (0 0 1)                       1:1       24.8  +1.58 +0.74
AlN        (0 0 0 1)   (0 0 1)                       1:3       25.0  +1.97 +1.13
substrates that match: 3 of 29
```

Those substrates' conventional cells, in Å, as relaxed in r²SCAN+rVV10:
```
Pt       Fm-3m     3.929 3.929 3.929
Al2O3    R-3c      4.750 4.750 12.962
ZnO      P6_3mc    3.231 3.231 5.201
KTaO3    Pm-3m     3.982 3.982 3.982
SrTiO3   Pm-3m     3.897 3.897 3.897
MgAl2O4  Fd-3m     8.064 8.064 8.064
Ge       Fd-3m     5.654 5.654 5.654
GaAs     F-43m     5.649 5.649 5.649
LiF      Fm-3m     3.977 3.977 3.977
BaF2     Fm-3m     6.166 6.166 6.166
CdTe     F-43m     6.523 6.523 6.523
LaAlO3   R-3c      5.351 5.351 13.075
AlN      P6_3mc    3.101 3.101 4.969
MgF2     P4_2/mnm  4.595 4.595 3.030
TiO2     P4_2/mnm  4.583 4.583 2.951
SiC      P6_3mc    3.074 3.074 10.063
```
